# Local structure and the atoms' vibrations: K2CrPdO5, polymorph S43

The nominal charges in K2CrPdO5 are K +1, Cr +6, Pd +2 and O -2.

The phonons here are calculated in the learned interatomic potential that was used for the structure search.

Total scattering and X-ray absorption fine structure see distances between atoms, blurred by vibration. Neighbours tend to move together, so the blur is less than their separate motions would give. For two atoms joined by the unit vector d, the mean square relative displacement is σ² = d·U₁·d + d·U₂·d − 2⟨(d·u₁)(d·u₂)⟩, where U is an atom's own mean square displacement and the last term is summed over all the phonons with their phases.

## Polymorph S43

The phonons are the learned potential's, from a supercell of 2844 atoms and a mesh of 12×8×4 wave vectors. Distances are those of its static structure, with no thermal expansion.

### Near contacts

Each row is a set of contacts that symmetry makes equal, in the first shell of its two elements. Two elements are listed if their shortest distance is within 1.25 times the larger of their nearest-neighbour distances. A shell ends at the widest gap in their distances that begins within 1.35 times the shortest. σ² is in Å². The last column is the share of the two atoms' separate motion at 300 K that their moving together removes.

| Pair | Length (Å) | In the primitive cell | σ² at 20 K | σ² at 100 K | σ² at 200 K | σ² at 300 K | σ² at 450 K | σ² at 600 K | Correlation |
| --- | --- | --- | --- | --- | --- | --- | --- | --- | --- |
| K–O | 2.521 | 2 | 0.0038 | 0.0043 | 0.0059 | 0.0077 | 0.0108 | 0.0140 | 52% |
| K–O | 2.578 | 2 | 0.0045 | 0.0053 | 0.0077 | 0.0105 | 0.0149 | 0.0195 | 53% |
| K–O | 2.649 | 2 | 0.0060 | 0.0070 | 0.0102 | 0.0140 | 0.0201 | 0.0264 | 58% |
| K–O | 2.650 | 2 | 0.0053 | 0.0067 | 0.0101 | 0.0140 | 0.0202 | 0.0265 | 56% |
| K–O | 2.769 | 4 | 0.0076 | 0.0099 | 0.0154 | 0.0217 | 0.0316 | 0.0417 | 45% |
| K–O | 2.770 | 2 | 0.0069 | 0.0090 | 0.0138 | 0.0194 | 0.0281 | 0.0371 | 39% |
| K–O | 2.775 | 4 | 0.0063 | 0.0089 | 0.0144 | 0.0203 | 0.0296 | 0.0390 | 28% |
| K–O | 2.783 | 2 | 0.0077 | 0.0101 | 0.0160 | 0.0226 | 0.0330 | 0.0435 | 44% |
| K–O | 2.804 | 4 | 0.0073 | 0.0117 | 0.0198 | 0.0285 | 0.0419 | 0.0554 | 25% |
| K–O | 2.828 | 4 | 0.0085 | 0.0117 | 0.0191 | 0.0273 | 0.0400 | 0.0528 | 40% |
| K–O | 2.833 | 4 | 0.0076 | 0.0098 | 0.0152 | 0.0214 | 0.0311 | 0.0411 | 34% |
| K–O | 2.844 | 4 | 0.0077 | 0.0101 | 0.0158 | 0.0224 | 0.0327 | 0.0431 | 33% |
| K–O | 2.888 | 4 | 0.0095 | 0.0141 | 0.0237 | 0.0341 | 0.0502 | 0.0665 | 18% |
| K–O | 2.892 | 4 | 0.0105 | 0.0176 | 0.0308 | 0.0448 | 0.0663 | 0.0879 | 32% |
| K–O | 2.911 | 2 | 0.0099 | 0.0151 | 0.0257 | 0.0372 | 0.0548 | 0.0726 | 28% |
| K–O | 2.915 | 4 | 0.0095 | 0.0140 | 0.0235 | 0.0339 | 0.0498 | 0.0660 | 28% |
| K–O | 2.916 | 4 | 0.0091 | 0.0132 | 0.0221 | 0.0318 | 0.0467 | 0.0618 | 22% |
| K–O | 3.014 | 4 | 0.0104 | 0.0159 | 0.0273 | 0.0395 | 0.0583 | 0.0773 | 8% |
| K–O | 3.063 | 4 | 0.0096 | 0.0156 | 0.0269 | 0.0390 | 0.0575 | 0.0762 | 11% |
| Cr–O | 1.634 | 2 | 0.0015 | 0.0015 | 0.0015 | 0.0016 | 0.0017 | 0.0019 | 91% |
| Cr–O | 1.643 | 2 | 0.0015 | 0.0015 | 0.0015 | 0.0016 | 0.0017 | 0.0019 | 89% |
| Cr–O | 1.646 | 2 | 0.0015 | 0.0015 | 0.0016 | 0.0016 | 0.0018 | 0.0020 | 93% |
| Cr–O | 1.646 | 2 | 0.0015 | 0.0016 | 0.0016 | 0.0016 | 0.0018 | 0.0020 | 93% |
| Cr–O | 1.656 | 4 | 0.0015 | 0.0015 | 0.0016 | 0.0016 | 0.0018 | 0.0021 | 90% |
| Cr–O | 1.664 | 4 | 0.0016 | 0.0016 | 0.0016 | 0.0017 | 0.0019 | 0.0021 | 90% |
| Pd–O | 1.966 | 4 | 0.0022 | 0.0023 | 0.0024 | 0.0027 | 0.0034 | 0.0042 | 84% |
| Pd–O | 1.967 | 4 | 0.0022 | 0.0022 | 0.0024 | 0.0027 | 0.0034 | 0.0041 | 84% |
| Pd–O | 2.063 | 4 | 0.0025 | 0.0027 | 0.0034 | 0.0043 | 0.0058 | 0.0074 | 76% |
| Pd–O | 2.066 | 4 | 0.0026 | 0.0028 | 0.0036 | 0.0045 | 0.0062 | 0.0079 | 75% |
| K–Cr | 3.088 | 2 | 0.0033 | 0.0041 | 0.0061 | 0.0085 | 0.0122 | 0.0161 | 47% |
| K–Cr | 3.385 | 2 | 0.0045 | 0.0065 | 0.0109 | 0.0156 | 0.0230 | 0.0304 | 37% |
| K–Cr | 3.492 | 2 | 0.0048 | 0.0069 | 0.0115 | 0.0166 | 0.0244 | 0.0324 | 43% |
| K–Cr | 3.510 | 4 | 0.0046 | 0.0065 | 0.0108 | 0.0155 | 0.0228 | 0.0302 | 36% |
| K–Cr | 3.566 | 4 | 0.0048 | 0.0070 | 0.0119 | 0.0172 | 0.0253 | 0.0335 | 30% |
| K–Cr | 3.629 | 4 | 0.0054 | 0.0089 | 0.0156 | 0.0227 | 0.0335 | 0.0445 | 28% |
| K–Cr | 3.702 | 2 | 0.0048 | 0.0078 | 0.0134 | 0.0195 | 0.0287 | 0.0381 | 26% |
| K–Cr | 3.744 | 2 | 0.0053 | 0.0086 | 0.0150 | 0.0219 | 0.0323 | 0.0429 | 23% |
| K–Cr | 3.775 | 4 | 0.0056 | 0.0093 | 0.0165 | 0.0240 | 0.0356 | 0.0472 | 22% |

Where a shell is narrow, a measurement sees its thermal σ² and the static variance of its lengths added together. By kind, and split at any gap of over 0.2 Å, these are:

| Pair | Contacts in the primitive cell | Mean length (Å) | Static variance (Å²) | Thermal σ² at 20 K (Å²) | At 300 K | Range of lengths (Å) | Range of σ² at 300 K |
| --- | --- | --- | --- | --- | --- | --- | --- |
| K–O | 62 | 2.837 | 0.0152 | 0.0081 | 0.0276 | 2.521 to 3.063 | 0.0077 to 0.0448 |
| Cr–O | 16 | 1.651 | 0.0001 | 0.0015 | 0.0016 | 1.634 to 1.664 | 0.0016 to 0.0017 |
| Pd–O | 16 | 2.016 | 0.0024 | 0.0024 | 0.0036 | 1.966 to 2.066 | 0.0027 to 0.0045 |
| K–Cr from 3.09 Å | 2 | 3.088 | 0.0000 | 0.0033 | 0.0085 | 3.088 to 3.088 | 0.0085 to 0.0085 |
| K–Cr from 3.38 Å | 24 | 3.607 | 0.0142 | 0.0050 | 0.0194 | 3.385 to 3.775 | 0.0155 to 0.0240 |

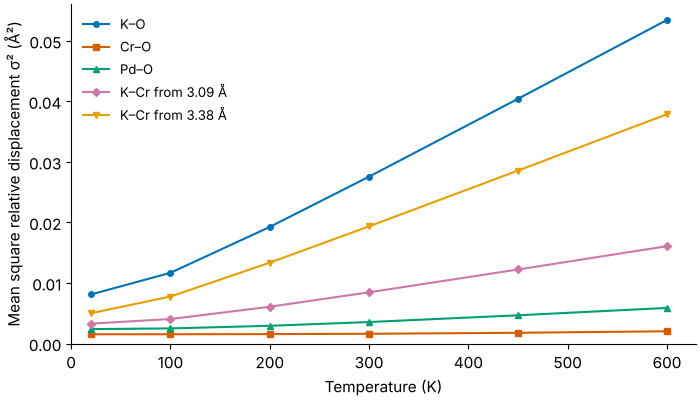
The mean σ² of each kind of near contact in S43. A stiff bond has a small value that rises slowly.

### Pair distribution

Every pair within 13.5 Å adds a Gaussian of variance σ² at its distance. With ρᵢⱼ(r) the pairs of two elements per Å and per atom, each counted from both of its atoms, ρ the atoms per Å³ and w an element's weight, G(r) = Σ wᵢ·wⱼ·ρᵢⱼ(r)/(⟨w⟩²·r) − 4πr·ρ. Here ρ = 1/15.276. For X-rays w is taken as the atomic number, and for neutrons it is the natural element's scattering length in pymatgen's table. At 300 K, in 1/Å²:

| r (Å) | X-rays | neutrons |
| --- | --- | --- |
| 1.20 | −0.99 | −0.99 |
| 1.30 | −1.07 | −1.07 |
| 1.40 | −1.15 | −1.15 |
| 1.50 | −1.23 | −1.23 |
| 1.60 | 0.48 | 0.73 |
| 1.70 | 0.37 | 0.62 |
| 1.80 | −1.46 | −1.46 |
| 1.90 | −0.39 | −0.43 |
| 2.00 | 1.37 | 1.28 |
| 2.10 | −0.14 | −0.19 |
| 2.20 | −1.60 | −1.61 |
| 2.30 | −1.87 | −1.86 |
| 2.40 | −1.84 | −1.77 |
| 2.50 | −1.58 | −1.23 |
| 2.60 | −0.96 | 1.01 |
| 2.70 | −0.27 | 3.71 |
| 2.80 | −0.48 | 1.92 |
| 2.90 | −0.71 | 0.55 |
| 3.00 | −0.37 | 0.20 |
| 3.10 | 1.59 | 0.03 |
| 3.20 | 1.86 | −0.26 |
| 3.30 | 0.86 | −0.39 |
| 3.40 | 1.85 | 0.08 |
| 3.50 | 2.50 | 0.38 |
| 3.60 | 3.52 | 0.45 |
| 3.70 | 2.19 | −0.12 |
| 3.80 | −0.06 | −0.80 |
| 3.90 | −0.70 | −0.77 |
| 4.00 | −0.67 | −0.18 |
| 4.10 | −0.45 | −0.18 |
| 4.20 | −0.30 | −0.34 |
| 4.30 | −0.42 | −0.20 |
| 4.40 | −1.00 | −0.48 |
| 4.50 | −1.33 | −0.78 |
| 4.60 | −0.69 | −0.27 |
| 4.70 | 0.27 | 0.63 |
| 4.80 | 0.42 | 0.92 |
| 4.90 | −0.02 | 0.73 |
| 5.00 | −0.72 | 0.32 |
| 5.10 | −1.41 | −0.16 |
| 5.20 | −1.60 | −0.26 |
| 5.30 | −1.18 | 0.13 |
| 5.40 | 0.19 | 0.80 |
| 5.50 | 0.23 | 0.80 |
| 5.60 | −1.20 | 0.02 |
| 5.70 | −1.77 | −0.74 |
| 5.80 | −1.85 | −1.09 |
| 5.90 | −1.56 | −1.02 |
| 6.00 | −0.87 | −0.55 |
| 6.10 | 0.01 | 0.22 |
| 6.20 | 1.01 | 0.90 |
| 6.30 | 2.17 | 1.14 |
| 6.40 | 3.11 | 1.03 |
| 6.50 | 3.00 | 0.61 |
| 6.60 | 2.29 | 0.03 |
| 6.70 | 1.40 | −0.62 |
| 6.80 | 0.69 | −1.08 |
| 6.90 | 0.28 | −1.06 |
| 7.00 | −0.26 | −0.86 |
| 7.10 | −0.36 | −0.46 |
| 7.20 | 0.23 | 0.38 |
| 7.30 | 0.21 | 0.90 |
| 7.40 | −0.58 | 0.72 |
| 7.50 | −1.21 | 0.33 |
| 7.60 | −1.34 | 0.14 |
| 7.70 | −1.32 | 0.11 |
| 7.80 | −1.53 | −0.15 |
| 7.90 | −1.85 | −0.66 |
| 8.00 | −1.77 | −0.96 |

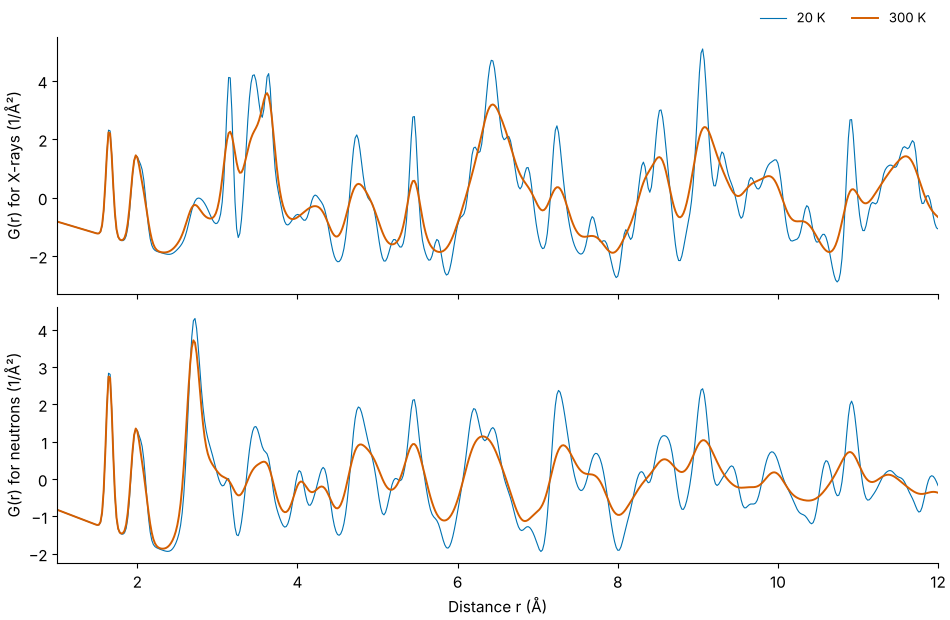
The reduced pair distribution function of S43 at 20 and 300 K, weighted for X-rays and for neutrons. The peaks' widths come from harmonic vibration alone, with no instrument's blur.

### Kinetic energies and isotopes

An atom's kinetic energy K is half of its share of every mode's energy, and its mean force constant is its mass times its mean square angular frequency. K exceeds the classical 3kT/2 by an amount that, when hot, goes as the force constant over the mass, so among one element's sites the stiffest draws the heavy isotopes most. Modes too soft to count elsewhere are given their classical energy here. For a nominal isotope one unit heavier than the element's mean mass m, whether or not it has one, ln β = (K/kT − 3/2)/(m + 1), to first order in the mass. For the first site below at 300 K that is (54.979/25.852 − 1.5)/(16.00 + 1) = 36.87×10⁻³. Between two phases at equilibrium the difference of their 1000 ln β is the vibrational part of the fractionation, per thousand. In the heaviest elements the nucleus's size matters more.

| Element | Atoms | Nearest neighbour (Å) | K at 20 K (meV) | K at 300 K | K at 600 K | Force constant (N/m) | 1000 ln β at 300 K | At 600 K |
| --- | --- | --- | --- | --- | --- | --- | --- | --- |
| O | 2 | 1.643 | 37.794 | 54.979 | 86.953 | 254 | 36.87 | 10.69 |
| O | 2 | 1.646 | 38.219 | 54.756 | 86.725 | 247 | 36.36 | 10.43 |
| O | 2 | 1.634 | 37.299 | 54.718 | 86.803 | 250 | 36.27 | 10.52 |
| O | 2 | 1.646 | 38.047 | 54.675 | 86.656 | 244 | 36.18 | 10.35 |
| O | 4 | 1.966 | 39.429 | 52.808 | 85.102 | 197 | 31.93 | 8.59 |
| O | 4 | 1.664 | 39.200 | 55.125 | 86.915 | 251 | 37.20 | 10.65 |
| O | 4 | 1.656 | 38.934 | 55.330 | 87.083 | 257 | 37.66 | 10.84 |
| K | 2 | 2.649 | 12.583 | 40.256 | 78.302 | 46 | 1.43 | 0.36 |
| K | 2 | 2.578 | 11.437 | 40.036 | 78.191 | 39 | 1.21 | 0.31 |
| K | 2 | 2.783 | 11.755 | 40.030 | 78.187 | 39 | 1.21 | 0.30 |
| K | 2 | 2.521 | 12.874 | 40.415 | 78.385 | 52 | 1.58 | 0.40 |
| Cr | 2 | 1.643 | 41.341 | 57.445 | 88.432 | 958 | 13.62 | 3.97 |
| Cr | 2 | 1.634 | 40.779 | 57.081 | 88.199 | 936 | 13.36 | 3.88 |
| Pd | 2 | 1.966 | 16.946 | 42.232 | 79.361 | 310 | 1.24 | 0.32 |
| Pd | 2 | 1.967 | 17.072 | 42.271 | 79.381 | 313 | 1.26 | 0.33 |

## Limits

As a test, six supercells were drawn from the harmonic phonons' own distribution of displacements, with zero-point motion. This is the rms force that the harmonic constants miss in them, as a share of the whole, at the first of 100, 300 and 600 K where it passes 40%. The test's supercell is smaller than the phonons', and has harmonic constants of its own. A large share need not shift an element's mean frequency much.

| T (K) | All atoms of S43 | O | K | Cr | Pd |
| --- | --- | --- | --- | --- | --- |
| 300 | 33% | 39% | 41% | 25% | 23% |
| 600 | 50% | 58% | 56% | 38% | 29% |

The motion is harmonic, so the peaks are symmetric. These values have no error bar of their own. In S43 50% of the rms force at 600 K isn't harmonic, so its values at that temperature and above are rough. For K in S43 41% of the rms force isn't harmonic at 300 K, so that element's motion is rough from there. No separate long-range electric term is added to the phonons, so the splitting of longitudinal from transverse optical modes is missing at Γ and rough near it.
